# Inelastic neutron scattering: Na5Zn3CuSi3Se3Cl18, polymorph F1

The nominal charges in Na5Zn3CuSi3Se3Cl18 are Na +1, Zn +2, Cu +1, Si +4, Se -2 and Cl -1.

The phonons here are calculated in the learned interatomic potential that was used for the structure search.

A neutron that creates a phonon loses that phonon's energy, so the scattering at each momentum transfer Q maps the spectrum. For one mode of angular frequency ω and eigenvector e, the strength is |Σ b·exp(−Q·U·Q/2)·(Q·e)/√m|²·(n + 1)·ħ/(2ω). Σ runs over the primitive cell's N atoms, b is the natural element's coherent scattering length in pymatgen's table, U the atom's mean square displacement, m its mass and n the mode's occupation. The dynamical matrix is taken at Q with the atoms' positions in its phases, so e already holds the phase factor through which the atoms interfere. S(Q, E) is the sum of the strengths in an energy bin, averaged over the directions of Q, and divided by N and by the bin's width. Modes under 0.1 THz are left out.

Polymorph F1's values are those of ordering F1-1 (P1, 33 atoms) alone. It stands for 100% of the weight at 300 K, which is its own and that of any other orderings that weren't calculated and are assigned to it. It is periodic, so disorder among the sites isn't included.

## Polymorph F1

The phonons are the learned potential's, from a supercell of 1782 atoms. In each of 40 shells of Q, 0.25 1/Å thick, 100 vectors were drawn at random. The table gives S(Q, E) in thousandths of fm² per meV and atom, averaged over ranges of Q in 1/Å. Empty rows are skipped. Below the optical modes the scattering comes from few of the vectors, and is the least sure. Warming fills the low modes, but its thermal factor also weakens every one-phonon line, so the warm spectrum can lie under the cold one at high energies.

| Energy (meV) | 20 K, Q 0 to 2 | 20 K, Q 2 to 4 | 20 K, Q 4 to 6 | 20 K, Q 6 to 8 | 20 K, Q 8 to 10 | 300 K, Q 2 to 10 |
| --- | --- | --- | --- | --- | --- | --- |
| 0.0 to 2.0 | 12.4 | 164.6 | 362.9 | 563.6 | 821.2 | 999.3 |
| 2.0 to 3.9 | 24.5 | 284.7 | 618.0 | 1057.0 | 1381.8 | 1110.0 |
| 3.9 to 5.9 | 28.9 | 284.0 | 651.1 | 1125.8 | 1515.1 | 832.1 |
| 5.9 to 7.8 | 21.0 | 189.3 | 459.7 | 745.6 | 1037.3 | 472.5 |
| 7.8 to 9.8 | 13.2 | 119.5 | 283.4 | 478.9 | 651.6 | 257.8 |
| 9.8 to 11.8 | 11.4 | 94.8 | 234.1 | 381.0 | 528.4 | 183.5 |
| 11.8 to 13.7 | 7.3 | 60.7 | 146.3 | 250.4 | 343.5 | 103.4 |
| 13.7 to 15.7 | 8.6 | 66.2 | 159.4 | 263.9 | 355.6 | 96.5 |
| 15.7 to 17.7 | 9.8 | 64.3 | 157.2 | 270.7 | 355.4 | 88.6 |
| 17.7 to 19.6 | 7.6 | 43.4 | 104.6 | 178.4 | 248.6 | 54.8 |
| 19.6 to 21.6 | 5.1 | 29.8 | 73.3 | 120.7 | 167.7 | 37.9 |
| 21.6 to 23.5 | 5.1 | 29.9 | 69.2 | 121.1 | 165.9 | 32.7 |
| 23.5 to 25.5 | 6.9 | 47.3 | 109.0 | 190.5 | 262.0 | 46.7 |
| 25.5 to 27.5 | 3.4 | 21.9 | 54.1 | 101.6 | 128.8 | 23.5 |
| 27.5 to 29.4 | 3.7 | 20.2 | 49.0 | 85.1 | 119.5 | 22.9 |
| 29.4 to 31.4 | 1.3 | 5.0 | 12.1 | 24.1 | 35.5 | 6.6 |
| 31.4 to 33.3 | 3.2 | 15.4 | 43.2 | 77.3 | 100.9 | 22.3 |
| 33.3 to 35.3 | 2.2 | 11.2 | 30.6 | 52.6 | 71.1 | 15.6 |
| 35.3 to 37.3 | 2.0 | 8.9 | 24.7 | 40.2 | 53.0 | 8.3 |
| 37.3 to 39.2 | 1.6 | 7.3 | 20.5 | 34.7 | 46.6 | 7.8 |
| 39.2 to 41.2 | 0.3 | 1.2 | 3.6 | 5.1 | 7.2 | 1.4 |
| 43.2 to 45.1 | 2.7 | 13.5 | 31.3 | 57.3 | 77.4 | 10.7 |
| 64.7 to 66.7 | 0.3 | 1.6 | 5.0 | 7.1 | 11.4 | 1.6 |
| 66.7 to 68.6 | 0.8 | 3.5 | 11.3 | 17.2 | 23.5 | 3.2 |
| 68.6 to 70.6 | 0.5 | 2.2 | 6.8 | 9.6 | 15.1 | 2.0 |
| 70.6 to 72.6 | 0.5 | 2.3 | 7.3 | 10.4 | 15.2 | 2.1 |
| 72.6 to 74.5 | 0.5 | 2.4 | 8.3 | 11.7 | 18.1 | 2.4 |
| 74.5 to 76.5 | 0.3 | 1.3 | 3.9 | 5.2 | 8.7 | 1.2 |

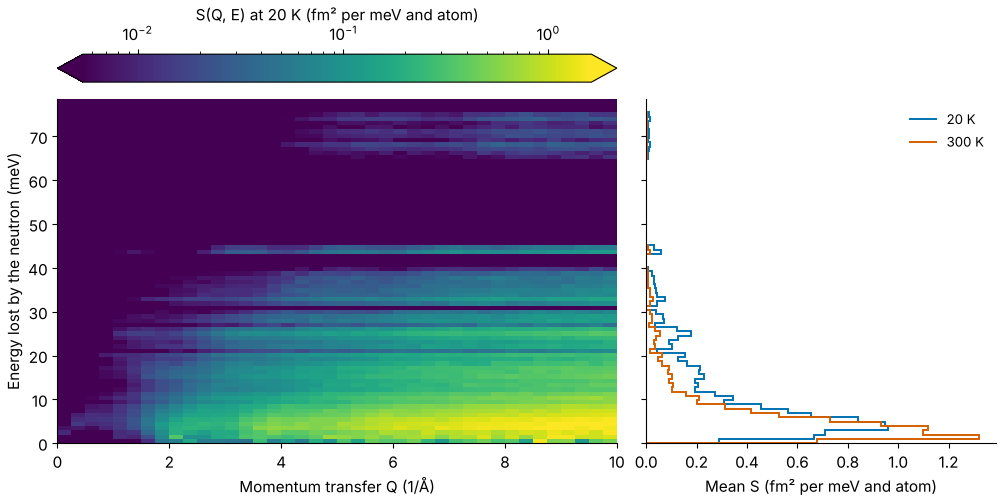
The coherent one-phonon scattering by a powder of F1 at 20 K (left, on a logarithmic scale), and its mean over Q from 2 to 10 1/Å at two temperatures (right). The speckle comes from sampling 100 vectors in each shell of Q.

These are the peaks of the mean spectrum at 20 K. A peak is a bin, 0.98 meV wide, that stands over three combined standard errors above the dip between it and any higher one. The search starts after the first bin that lies wholly above 0.1 THz, and at most the ten highest are listed.

| Energy (meV) | THz | S (fm² per meV and atom) | Standard error of S over ten batches of directions |
| --- | --- | --- | --- |
| 3.4 | 0.83 | 0.9609 | ±0.0102 |
| 10.3 | 2.49 | 0.3443 | ±0.0034 |
| 15.2 | 3.68 | 0.2304 | ±0.0020 |
| 20.1 | 4.86 | 0.1549 | ±0.0016 |
| 22.1 | 5.34 | 0.1012 | ±0.0015 |
| 25.0 | 6.05 | 0.1796 | ±0.0014 |
| 28.0 | 6.76 | 0.0720 | ±0.0011 |
| 32.9 | 7.94 | 0.0765 | ±0.0007 |
| 43.6 | 10.55 | 0.0595 | ±0.0008 |
| 68.2 | 16.48 | 0.0164 | ±0.0004 |

## Limits

As a test, six supercells were drawn from the harmonic phonons' own distribution of displacements, with zero-point motion. This is the rms force that the harmonic constants miss in them, as a share of the whole, at the first of 100, 300 and 600 K where it passes 40%. The test's supercell is smaller than the phonons', and has harmonic constants of its own. A large share need not shift an element's mean frequency much.

| T (K) | All atoms of F1 | Na | Si | Cl | Cu | Zn | Se |
| --- | --- | --- | --- | --- | --- | --- | --- |
| 300 | 37% | 49% | 28% | 42% | 44% | 31% | 31% |
| 600 | 78% | 96% | 37% | 81% | 49% | 41% | 46% |

The bars cover the sampling alone. Incoherent scattering, absorption, scattering by several phonons and the modes' widths are left out, as is which Q and E an instrument can reach. In F1 78% of the rms force at 600 K isn't harmonic, so its values at that temperature and above are rough. For Na in F1 49% of the rms force isn't harmonic at 300 K, so that element's motion is rough from there. No separate long-range electric term is added to the phonons, so the splitting of longitudinal from transverse optical modes is missing at Γ and rough near it.
